# Growing a film: the amorphous limit and substrates: Mg5Sb4S2O9, polymorph S1

The nominal charges in Mg5Sb4S2O9 are Mg +2, Sb +3, S -2 and O -2.

Five copies of S1, of 120 atoms each, were melted in the learned potential at 3200 K, which is superheated and no melting point, and held there for 8 ps. Each liquid was relaxed as it stood, and also cooled from 2400 to 640 K at 55 K/ps and then relaxed.

To melt it, the crystal was expanded and heated in steps. The slowest element's mean square displacement in each step, as the median of the five, and then in each held liquid over its second half:
```
1200 K  0.27 Å²
1600 K  0.42 Å²
2000 K  0.79 Å²
2500 K  3.26 Å²
3200 K  10.87 Å²
in the liquids: 17.1 18.3 25.3 21.6 12.4 Å²
```

Energies in meV/atom at 0 K. Strongest Bragg peak (S1 has 0.76; above 0.5 not counted as a glass). Share of the nominal anions bonded to another one.
```
melt  quench   E - E(S1)  V/V(S1)  Bragg peak  paired anions
   1  at once     +179.0     1.09        0.20           0.00
   2  at once     +216.3     1.10        0.24           0.08
   3  at once     +222.4     1.06        0.18           0.06
   4  at once     +262.7     1.08        0.16           0.06
   5  at once     +199.1     1.04        0.15           0.03
   1  cooled      +112.4     1.07        0.19           0.00
   2  cooled      +112.7     1.12        0.15           0.00
   3  cooled      +113.8     1.07        0.17           0.00
   4  cooled      +117.4     1.09        0.18           0.00
   5  cooled      +137.9     1.10        0.23           0.03
at once: 5 glasses, lowest +179.0, mean +215.9, standard deviation 31.1
cooled: 5 glasses, lowest +112.4, mean +118.8, standard deviation 10.8
```

The samples are small and were cooled in picoseconds, so a real amorphous film would lie lower, and the limit is an upper bound. The standard deviation is between melts, and leaves out the error of the potential. Only lattices were compared, with nothing calculated of the interface or of reactions at it. Matches in large cells often arise by chance.

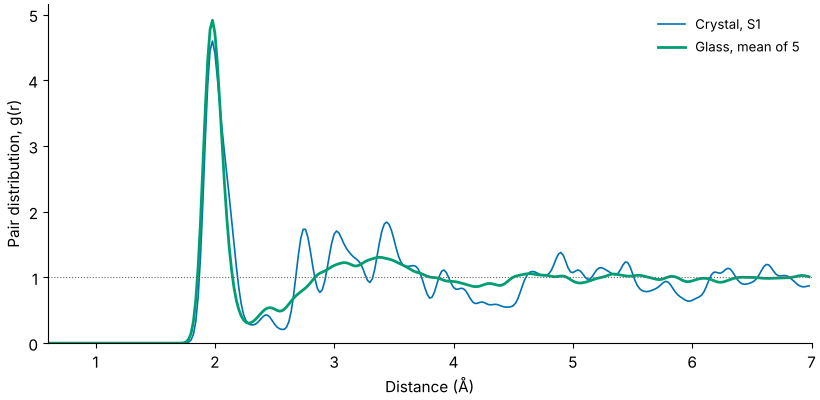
The pair distribution of all atoms in S1 and in the cooled glasses, broadened by 0.05 Å.

Each close polymorph's matches follow. Planes are indexed in the conventional cell on the first line, and a positive strain stretches the film.

```
S1: P-1, a b c 7.973 8.091 10.856, angles 98.3 106.7 100.0, from DFT, at this ordering's positions with shared sites taken as one
substrates that match: 0 of 29
```

```
F3: P1, a b c 5.301 7.949 8.178, angles 71.1 88.6 72.8, from DFT, at this ordering's positions with shared sites taken as one
substrate  face        film plane  cells, film:substrate  area (Å²)  film's strains (%)
SiC        (0 0 0 1)   (0 0 1)                       1:5       40.9  +2.86 -1.19
CdTe       (1 1 0)     (1 0 0)                       1:2       60.2  +0.51 -2.62
LaAlO3     (0 1 -1 2)  (0 1 0)                       2:3       85.8  +1.28 -2.31
CaF2       (0 0 1)     (0 1 0)                       2:6       87.9  +2.60 -1.16
MgO        (0 0 1)     (0 1 1)                      2:11       96.4  +1.70 -2.00
substrates that match: 5 of 29
```

```
S11: P1, a b c 5.362 8.029 8.172, angles 71.7 87.7 70.6, from DFT
substrate  face        film plane  cells, film:substrate  area (Å²)  film's strains (%)
SiC        (0 0 0 1)   (0 0 1)                       1:5       40.9  +1.46 -0.71
AlN        (0 0 0 1)   (0 0 1)                       1:5       41.7  +2.37 +0.18
CaF2       (1 1 0)     (0 0 1)                       2:4       82.9  +1.13 +0.87
Si         (1 1 0)     (0 0 1)                       2:4       83.5  +1.54 +1.28
GaP        (1 1 0)     (0 0 1)                       2:4       83.7  +1.62 +1.36
SrTiO3     (1 1 0)     (0 0 1)                       2:4       85.9  +2.97 +2.71
substrates that match: 8 of 29, the first 6 shown
```

```
F1: P1, a b c 5.225 8.102 8.848, angles 108.3 93.3 108.3, from DFT, at this ordering's positions with shared sites taken as one
substrate  face        film plane  cells, film:substrate  area (Å²)  film's strains (%)
SiC        (0 0 0 1)   (0 0 1)                       1:5       40.9  +2.01 -0.21
AlN        (0 0 0 1)   (0 0 1)                       1:5       41.7  +2.92 +0.69
substrates that match: 2 of 29
```

Those substrates' conventional cells, in Å, as relaxed in r²SCAN+rVV10:
```
SiC      P6_3mc    3.074 3.074 10.063
CdTe     F-43m     6.523 6.523 6.523
LaAlO3   R-3c      5.351 5.351 13.075
CaF2     Fm-3m     5.413 5.413 5.413
MgO      Fm-3m     4.187 4.187 4.187
AlN      P6_3mc    3.101 3.101 4.969
Si       Fd-3m     5.434 5.434 5.434
GaP      F-43m     5.439 5.439 5.439
SrTiO3   Pm-3m     3.897 3.897 3.897
```
